# The electronic properties of each polymorph of Dy3Au4F13

The nominal charges in Dy3Au4F13 are Dy +3, Au +1 and F -1. A search with a learned interatomic potential found its low states, of which a few were chosen to stand for the rest. The states were relaxed in DFT (VASP 6.6.1, r²SCAN+rVV10, PAW, a cutoff of 600 eV, no spin-orbit coupling and no U), keeping their symmetry. They were picked by the potential's energies, as the lowest states of the close polymorphs and of some unlike ones, so some low states are left out. The relaxations used a coarser k-mesh than the final energies and bands. Spins started parallel, so other magnetic orders weren't tried here. The 4f electrons of Dy were held in the core. A structure is given by its space group, its conventional cell in Å and degrees, and one atom of each site, with its Wyckoff position and fractional coordinates. Wave vectors and meshes refer to the primitive cell that was calculated, which isn't always the one printed. An atom's neighbours are those within 1.2 times the distance of its nearest, with each distance scaled by the two atoms' covalent radii, and any within the sum of those radii.

The polymorphs in DFT, with the static energy of the lowest state calculated for each, in meV per atom above the lowest of all and then against the competing mixture:
S1: +0.1, +41.7
S2: +5.6, +47.3
S3: +6.8, +48.4
S54: +26.8, +68.5
S192: +44.3, +86.0
Of the potential's leading polymorphs, S6, S5 and S4 have no DFT result that kept to the polymorph's structure.
With the potential's free energies shifted by DFT, the lowest polymorph with DFT and its free energy above the products in meV per atom are S1 at +41.3 at 100 K, S1 at +41.4 at 300 K, S1 at +41.4 at 450 K, S1 at +41.5 at 600 K and S1 at +41.4 at 900 K.

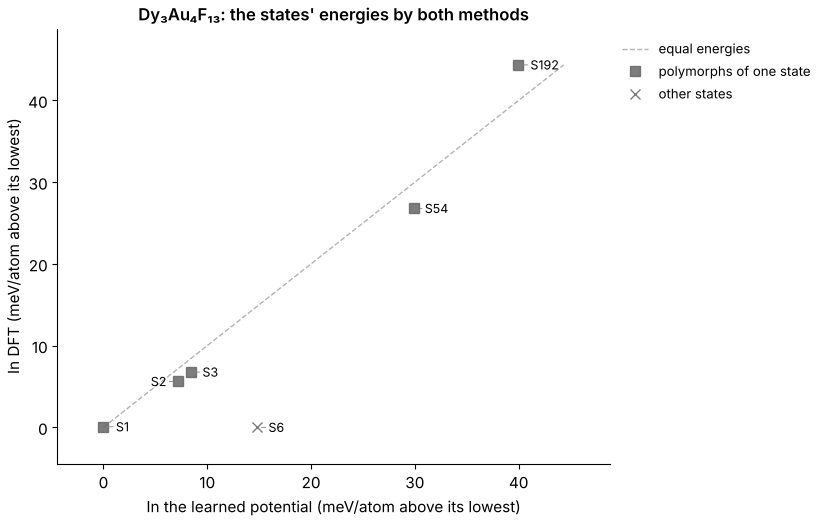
The static energies of the 6 states relaxed in r²SCAN+rVV10 against the learned potential's, by polymorph. DFT puts S6 lowest, and the potential's lowest of these, S1, 0.1 meV/atom above it. After a common shift the two differ by 5.9 meV/atom, as a root mean square.

## Each polymorph's properties

The polymorphs' properties are for static structures, with no thermal expansion and no shift of the gap by vibrations.

Polymorph S2, which is taken as one ordered structure:
volume: 13.39 Å³/atom
r²SCAN+rVV10 gap: 0.218 eV
r²SCAN+rVV10 direct gap: 0.463 eV
mean inverse hole mass: 1.28 per electron mass
mean inverse electron mass: 0.59 per electron mass

Polymorph S3, which is taken as one ordered structure:
volume: 13.40 Å³/atom
r²SCAN+rVV10 gap: 0.211 eV
r²SCAN+rVV10 direct gap: 0.464 eV
mean inverse hole mass: 1.29 per electron mass
mean inverse electron mass: 0.61 per electron mass

Polymorph S54, which is taken as one ordered structure:
volume: 13.76 Å³/atom
share that is metallic: 1.00
r²SCAN+rVV10 gap: 0.000 eV
density of states at the Fermi level: 0.052 per eV and atom

Polymorph S192, which is taken as one ordered structure:
volume: 14.03 Å³/atom
share that is metallic: 1.00
r²SCAN+rVV10 gap: 0.000 eV
density of states at the Fermi level: 0.139 per eV and atom

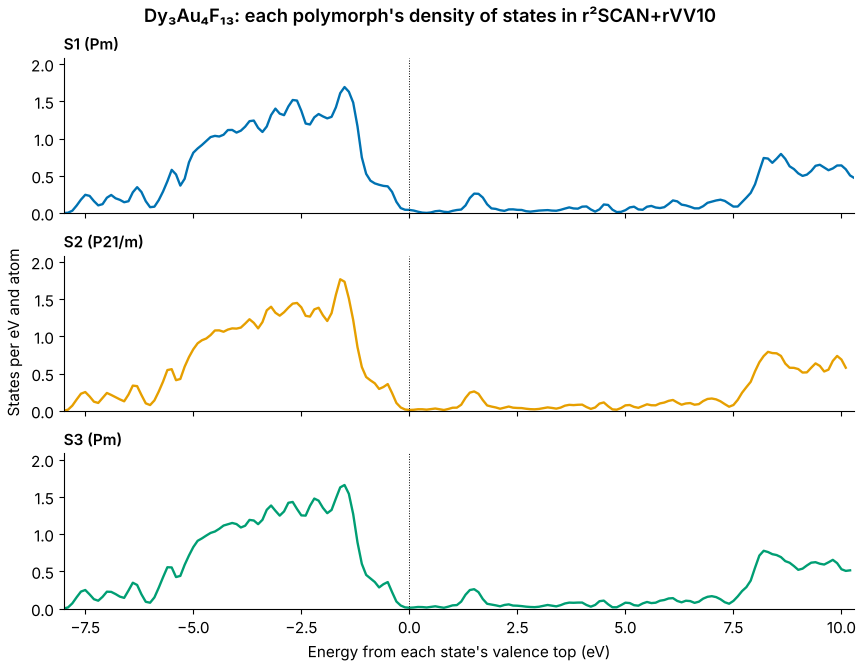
The density of states of S1, S2 and S3, the lowest 3 polymorphs in the potential at 300 K that have DFT. Each state's valence top is put at 0, and each is smeared by 0.1 eV.
